# Isotope shifts of the vibrations: Ta4Se3O19, polymorph S1

The nominal charges in Ta4Se3O19 are Ta +5, Se +6 and O -2.

The modes are from r²SCAN+rVV10, in our DFT code. The log of the vibrations tells of the spins.

Changing an isotope changes the masses and leaves the force constants alone, so the shifts show which atoms each line belongs to. The dynamical matrix was built again from the force constants that were calculated for the vibrations at Γ, with each of the elements below in turn given another mass, and modes were paired by the overlap of their eigenvectors. A star marks a pair whose squared overlap is under 0.7, where the new mass mixes neighbouring modes and the shift means little. The masses are physical constants.

| Element | Usual mass (amu) | Substituted mass (amu) |
| --- | --- | --- |
| O | 15.999 | 17.999 |
| Se | 78.971 | 81.917 |

| cm⁻¹ | Symmetry | O's share (%), and shift with ¹⁸O (cm⁻¹) | Se's share (%), and shift with ⁸²Se (cm⁻¹) |
| --- | --- | --- | --- |
| 55.4 | A | 53, -1.78 | 19, -0.19 |
| 68.0 | A | 87, -3.41 | 7, -0.09 |
| 68.8 | A | 23, -1.01 | 21, -0.27 |
| 80.9 | A | 27, -1.40 | 24, -0.35 |
| 88.2 | A | 48, -2.53 | 38, -0.62 |
| 96.1 | A | 35, -2.02 | 34, -0.60 |
| 109.7 | A | 59, -3.94 | 20, -0.41 |
| 113.9 | A | 47, -3.24 | 18, -0.37 |
| 117.0 | A | 68, -4.63 | 12, -0.25 |
| 127.3 | A | 34, -2.61 | 19, -0.44 |
| 135.6 | A | 59, -4.68 | 9, -0.23 |
| 140.9 | A | 56, -5.23 | 14, -0.37 |
| 145.1 | A | 58, -4.60 | 8, -0.22 |
| 152.9 | A | 57, -5.20 | 6, -0.18 |
| 154.6 | A | 50, -4.42 | 13, -0.38 |
| 157.6 | A | 70, -6.29 | 15, -0.44 |
| 164.6 | A | 57, -5.73 | 26, -0.79 |
| 167.9 | A | 71, -6.94 | 6, -0.19 |
| 174.6 | A | 62, -6.42 | 16, -0.51 |
| 180.2 | A | 60, -6.35 | 7, -0.24 |
| 192.8 | A | 47, -4.60* | 30, -1.16 |
| 194.1 | A | 65, -8.10* | 18, -0.55 |
| 201.6 | A | 60, -6.98 | 12, -0.45 |
| 204.5 | A | 50, -5.98 | 11, -0.40 |
| 212.0 | A | 72, -8.71 | 8, -0.31 |
| 221.2 | A | 75, -10.19 | 8, -0.35 |
| 222.8 | A | 77, -9.32 | 6, -0.25 |
| 231.3 | A | 73, -9.58 | 13, -0.55 |
| 240.5 | A | 63, -8.91 | 29, -1.26 |
| 255.4 | A | 74, -11.12 | 12, -0.57 |
| 262.2 | A | 69, -10.44 | 17, -0.80 |
| 267.7 | A | 82, -12.37 | 10, -0.48 |
| 275.7 | A | 77, -12.28 | 6, -0.30 |
| 293.2 | A | 83, -14.78 | 6, -0.34 |
| 297.0 | A | 63, -10.29 | 6, -0.36 |
| 298.8 | A | 86, -14.55 | 12, -0.59 |
| 313.8 | A | 73, -12.94 | 15, -0.84 |
| 321.6 | A | 67, -12.20 | 23, -1.32 |
| 323.4 | A | 88, -16.13 | 9, -0.48 |
| 331.9 | A | 85, -15.72 | 5, -0.29 |
| 337.5 | A | 91, -17.48 | 4, -0.23 |
| 346.6 | A | 92, -17.99 | 5, -0.32 |
| 352.7 | A | 85, -17.14 | 6, -0.39 |
| 356.8 | A | 86, -17.23 | 3, -0.17 |
| 373.1 | A | 93, -19.87 | 4, -0.28 |
| 388.8 | A | 84, -18.55 | 5, -0.35 |
| 398.8 | A | 79, -17.59 | 6, -0.40 |
| 409.0 | A | 87, -20.14 | 4, -0.28 |
| 416.7 | A | 84, -19.86 | 4, -0.30 |
| 428.8 | A | 83, -20.23 | 4, -0.34 |
| 429.9 | A | 87, -21.37 | 9, -0.72 |
| 446.3 | A | 77, -19.78 | 18, -1.47 |
| 465.8 | A | 85, -22.73 | 11, -0.97 |
| 468.2 | A | 80, -21.09 | 17, -1.39 |
| 483.1 | A | 85, -23.80 | 14, -1.26 |
| 490.8 | A | 88, -24.17 | 8, -0.70 |
| 492.8 | A | 89, -24.77 | 10, -0.89 |
| 549.4 | A | 98, -30.79 | 1, -0.06 |
| 609.8 | A | 96, -33.50 | 2, -0.23 |
| 613.5 | A | 95, -33.19 | 3, -0.36 |
| 639.0 | A | 96, -35.18 | 2, -0.22 |
| 664.9 | A | 92, -34.91 | 7, -0.78 |
| 690.4 | A | 87, -34.37 | 12, -1.45 |
| 717.1 | A | 88, -35.91 | 11, -1.42 |
| 738.7 | A | 86, -36.04 | 14, -1.83 |
| 819.6 | A | 86, -40.07 | 14, -2.01 |
| 838.0 | A | 83, -39.84 | 17, -2.50 |
| 857.8 | A | 88, -43.18 | 11, -1.77 |
| 878.1 | A | 93, -46.44 | 7, -1.11 |
| 901.5 | A | 97, -50.01 | 2, -0.38 |
| 914.2 | A | 93, -48.53 | 6, -1.03 |
| 973.5 | A | 94, -52.58 | 5, -0.79 |
| 977.5 | A | 96, -53.41 | 3, -0.57 |
| 993.6 | A | 91, -51.31 | 8, -1.49 |
| 1589.0 | A | 100, -90.89 | 0, 0.00 |

For a small change of mass, or a mode that the element dominates, and unless the mode mixes with a near one of its own symmetry, a shift is close to ω[√(1 − s(1 − m/m′)) − 1], where m and m′ are the two masses and s is the element's share of the kinetic energy. That is exact for a diatomic molecule, and for any mode to first order in the change of mass. For the mode at 1589 cm⁻¹ (A) with ¹⁸O that is 1589.0 × [√(1 − 1.000 × 0.1111) − 1] = -90.89 cm⁻¹, against -90.89 from the whole matrix. The shifts are harmonic, and leave out the change of volume and the disorder of a mixture of isotopes.

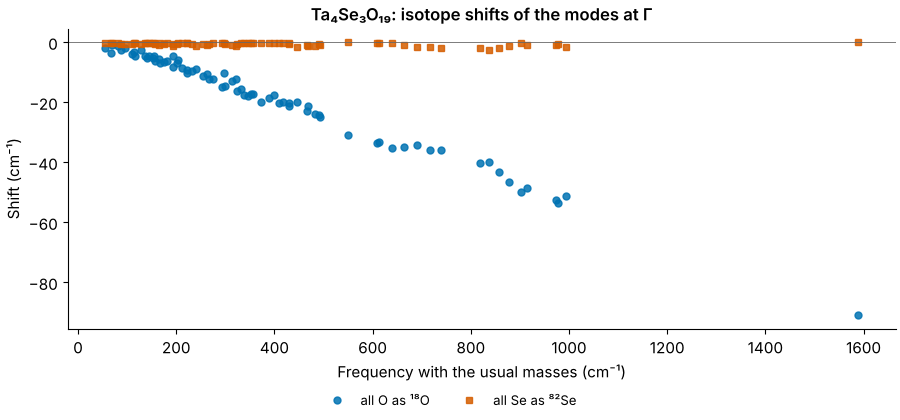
How far each real mode at Γ of polymorph S1 of Ta4Se3O19 moves when all atoms of one element are given another isotope's mass.
